# Polymorphs under pressure: K2AgPb3AuO6, polymorph F3

DFT here is VASP in r²SCAN+rVV10.

The nominal charges in K2AgPb3AuO6 are K +1, Ag +1, Pb +2, Au +3 and O -2.

## The polymorphs of K2AgPb3AuO6 under pressure

Pressure favours the denser polymorph, since its free energy rises at a rate equal to its volume. All are counted from F3, which has the lowest free energy at 300 K among those calculated in DFT, though it need not have the lowest static energy. To first order, one that lies ΔF above it and differs in volume by ΔV overtakes it at P = −ΔF/ΔV, where one GPa times one Å³ is 6.2415 meV. The static energy ΔE gives a second estimate, without vibrations or the orderings' entropy.

No new runs are needed for this. A static energy is that of the polymorph's lowest state, as it was relaxed for the ranking in r²SCAN+rVV10, with no spin–orbit coupling, and a volume is the mean over its states by their shares at 300 K. The free energies are those of the polymorphs' ranking, which adds the learned potential's harmonic vibrations and the orderings' entropy to DFT's energies. A relaxation settles a volume only roughly, so a ΔV within a chosen 0.5%, here 0.091 Å³/atom, is taken to leave the crossing unresolved.

| polymorph | volume (Å³/atom) | ΔV (Å³/atom) | ΔF at 300 K (meV/atom) | static ΔE (meV/atom) | crossing at 300 K (GPa) | static crossing (GPa) |
| --- | --- | --- | --- | --- | --- | --- |
| F3 | 18.169 | 0.000 | 0.00 | 0.00 | — | — |
| F2 | 18.801 | +0.632 | +14.23 | +14.00 | none | none |
| S30 | 18.071 | -0.098 | +25.83 | +24.37 | above 10.2 | above 10.2 |
| S207 | 18.915 | +0.746 | +32.55 | +30.87 | none | none |

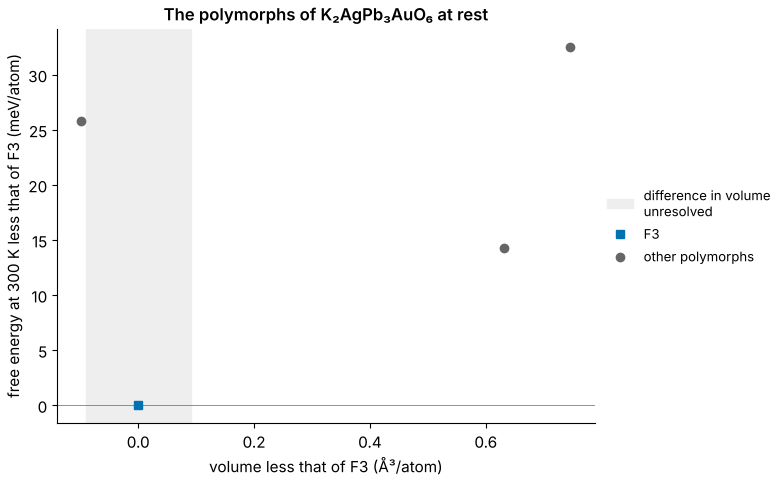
Each polymorph's free energy at 300 K against its static volume, both counted from those of F3. Pressure favours the points to the left.

First order neglects that two polymorphs may compress differently, so it holds only at a pressure that is small beside the bulk modulus. That of F3's main ordering is 51.2 GPa, and the order is followed to a fifth of it, 10.2 GPa. No polymorph that is more than 0.5% denser overtakes F3 at 300 K up to 10.2 GPa.

### How far to trust it

The thermal terms are the learned potential's and harmonic, which is poor for a polymorph with soft modes, and nothing here measures their error. The volumes are static ones at rest, so thermal expansion is left out. Only polymorphs that were calculated in DFT are compared, so a denser one that is high at rest would be missed, and so would decomposition into other compounds.
